# Raman spectra of a single crystal: La2CeZn3Pb3Br21, polymorph F1

The nominal charges in La2CeZn3Pb3Br21 are La +3, Ce +3, Zn +2, Pb +2 and Br -1.

The state of this polymorph that was run is F1-1.

The modes are from r²SCAN+rVV10 with a Hubbard U of 3.99 eV on Ce, and the response to a field from HSE06, in our DFT code. The log of the vibrations tells of the spins and the U.

A single crystal shows a mode's Raman tensor entry by entry. With the laser polarised along i and the analyser along j, a line's area goes as the square of the entry ij, summed over a degenerate mode's partners, times (ν₀ − ν)⁴ (n + 1)/ν, as in a powder. The tensors are those calculated for the Raman spectrum, in the Cartesian axes of the relaxed cell, and are printed in its log.

The largest area is that of the mode at 52 cm⁻¹ (A) in the geometry xx, where the squared entry is 1.4894 Å⁴/amu. With that as 100, at 532 nm and 300 K, the areas are:

| cm⁻¹ | Symmetry | xx | yy | zz | yz | xz | xy |
| --- | --- | --- | --- | --- | --- | --- | --- |
| 20.7 | A | 0.3 | 0.1 | 0.0 | 0.0 | 0.1 | 0.0 |
| 20.8 | A | 0.0 | 0.0 | 0.0 | 0.0 | 0.0 | 0.0 |
| 28.5 | A | 0.0 | 0.2 | 0.1 | 0.0 | 0.0 | 0.0 |
| 28.6 | A | 0.5 | 0.0 | 0.0 | 0.0 | 0.0 | 0.0 |
| 30.2 | A | 4.7 | 5.7 | 1.2 | 0.1 | 0.4 | 0.6 |
| 30.3 | A | 3.7 | 1.4 | 0.4 | 0.1 | 0.3 | 0.2 |
| 30.6 | A | 68.6 | 27.1 | 1.9 | 2.4 | 4.1 | 5.9 |
| 31.2 | A | 14.0 | 24.5 | 7.3 | 18.8 | 1.0 | 2.2 |
| 33.3 | A | 0.2 | 0.3 | 0.2 | 0.0 | 0.1 | 0.0 |
| 33.5 | A | 0.0 | 0.1 | 0.0 | 0.0 | 0.0 | 0.0 |
| 34.2 | A | 0.0 | 0.5 | 0.0 | 0.0 | 0.0 | 0.2 |
| 34.6 | A | 0.0 | 0.0 | 0.0 | 0.0 | 0.0 | 0.0 |
| 36.9 | A | 0.2 | 0.0 | 0.1 | 0.0 | 0.0 | 0.0 |
| 37.0 | A | 0.1 | 0.1 | 0.1 | 0.1 | 0.0 | 0.0 |
| 37.9 | A | 72.6 | 22.3 | 13.6 | 0.7 | 0.1 | 2.1 |
| 39.0 | A | 13.0 | 0.0 | 22.3 | 7.0 | 0.8 | 0.0 |
| 39.7 | A | 0.0 | 0.0 | 0.2 | 0.1 | 0.0 | 0.0 |
| 39.8 | A | 0.0 | 0.0 | 0.1 | 0.1 | 0.0 | 0.0 |
| 41.7 | A | 33.8 | 5.3 | 93.2 | 1.0 | 0.3 | 4.3 |
| 42.6 | A | 0.5 | 0.0 | 1.3 | 0.0 | 0.0 | 0.0 |
| 42.8 | A | 0.2 | 0.0 | 0.4 | 0.0 | 0.0 | 0.0 |
| 43.1 | A | 4.4 | 0.0 | 27.9 | 0.9 | 0.6 | 5.0 |
| 44.9 | A | 1.7 | 0.2 | 0.3 | 0.0 | 0.0 | 0.9 |
| 45.1 | A | 9.3 | 0.8 | 0.7 | 0.3 | 0.1 | 7.0 |
| 45.3 | A | 49.3 | 2.0 | 3.4 | 2.1 | 0.7 | 23.1 |
| 47.5 | A | 0.2 | 0.4 | 0.7 | 1.8 | 1.3 | 0.3 |
| 47.6 | A | 0.0 | 0.1 | 0.1 | 0.1 | 0.2 | 0.0 |
| 47.7 | A | 1.2 | 0.2 | 0.3 | 0.9 | 0.8 | 0.0 |
| 49.1 | A | 15.9 | 1.6 | 14.3 | 2.6 | 0.4 | 14.9 |
| 49.3 | A | 1.1 | 0.1 | 0.5 | 0.0 | 0.0 | 0.0 |
| 49.4 | A | 1.1 | 0.0 | 0.1 | 0.0 | 0.0 | 0.3 |
| 49.7 | A | 10.7 | 1.8 | 5.1 | 0.9 | 0.1 | 0.1 |
| 51.3 | A | 0.1 | 0.0 | 0.1 | 0.1 | 0.0 | 0.0 |
| 51.5 | A | 1.0 | 0.0 | 0.0 | 0.0 | 0.1 | 0.0 |
| 52.2 | A | 100.0 | 0.0 | 2.7 | 6.3 | 0.6 | 3.3 |
| 52.3 | A | 6.6 | 0.0 | 0.3 | 0.3 | 0.1 | 0.4 |
| 52.5 | A | 0.1 | 0.2 | 0.1 | 0.1 | 0.0 | 0.0 |
| 54.0 | A | 16.0 | 16.0 | 0.1 | 3.8 | 3.7 | 1.4 |
| 55.0 | A | 0.0 | 0.1 | 0.0 | 0.0 | 0.0 | 0.0 |
| 55.2 | A | 0.0 | 0.1 | 0.0 | 0.0 | 0.0 | 0.0 |
| 56.7 | A | 0.3 | 0.0 | 0.0 | 0.0 | 0.0 | 0.0 |
| 56.9 | A | 0.0 | 0.0 | 0.0 | 0.0 | 0.0 | 0.0 |
| 58.2 | A | 0.9 | 0.1 | 16.5 | 12.0 | 0.1 | 0.7 |
| 58.3 | A | 0.0 | 0.0 | 3.1 | 2.5 | 0.0 | 0.2 |
| 58.4 | A | 0.1 | 0.0 | 4.7 | 5.0 | 0.0 | 0.3 |
| 59.9 | A | 0.1 | 0.0 | 0.1 | 0.1 | 0.0 | 0.0 |
| 60.0 | A | 0.2 | 0.1 | 0.0 | 0.0 | 0.2 | 0.0 |
| 61.2 | A | 0.2 | 0.0 | 0.0 | 0.0 | 0.0 | 0.0 |
| 61.3 | A | 0.1 | 1.3 | 2.3 | 13.8 | 10.1 | 1.1 |
| 61.7 | A | 0.0 | 0.0 | 0.0 | 0.2 | 0.1 | 0.0 |
| 63.6 | A | 6.8 | 1.3 | 0.1 | 1.3 | 0.0 | 1.0 |
| 63.8 | A | 1.3 | 0.7 | 0.0 | 0.5 | 0.1 | 0.0 |
| 64.0 | A | 4.5 | 1.7 | 0.2 | 1.5 | 0.0 | 0.4 |
| 65.3 | A | 0.0 | 6.7 | 9.9 | 1.9 | 1.8 | 9.2 |
| 65.5 | A | 0.0 | 0.1 | 0.2 | 0.0 | 0.0 | 0.0 |
| 65.6 | A | 0.0 | 0.0 | 0.0 | 0.1 | 0.1 | 0.0 |
| 67.2 | A | 3.8 | 0.0 | 2.8 | 0.3 | 6.5 | 4.4 |
| 68.0 | A | 0.0 | 0.0 | 0.0 | 0.0 | 0.0 | 0.0 |
| 68.0 | A | 0.7 | 0.1 | 0.3 | 0.0 | 0.9 | 0.6 |
| 71.0 | A | 8.5 | 5.4 | 0.2 | 0.7 | 0.6 | 8.8 |
| 71.3 | A | 0.0 | 0.1 | 0.0 | 0.0 | 0.0 | 0.0 |
| 71.4 | A | 0.0 | 0.1 | 0.0 | 0.0 | 0.0 | 0.0 |
| 72.3 | A | 0.8 | 1.1 | 0.0 | 0.0 | 0.1 | 0.1 |
| 72.4 | A | 3.8 | 4.6 | 0.0 | 0.1 | 0.3 | 0.4 |
| 72.6 | A | 1.0 | 0.5 | 0.0 | 0.0 | 0.1 | 0.2 |
| 76.4 | A | 0.6 | 3.8 | 1.2 | 0.7 | 0.1 | 2.7 |
| 77.4 | A | 0.0 | 0.0 | 0.0 | 0.0 | 0.0 | 0.1 |
| 77.5 | A | 0.0 | 0.1 | 0.0 | 0.0 | 0.1 | 0.0 |
| 78.8 | A | 15.9 | 28.1 | 3.3 | 5.1 | 16.8 | 2.3 |
| 80.0 | A | 0.0 | 0.0 | 0.0 | 0.1 | 0.1 | 0.0 |
| 80.1 | A | 0.0 | 0.0 | 0.0 | 0.0 | 0.1 | 0.0 |
| 81.2 | A | 2.4 | 1.0 | 1.1 | 16.9 | 0.3 | 0.1 |
| 82.7 | A | 0.0 | 0.0 | 0.0 | 0.0 | 0.0 | 0.0 |
| 82.8 | A | 0.0 | 0.0 | 0.0 | 0.0 | 0.0 | 0.0 |
| 83.7 | A | 3.5 | 0.5 | 4.5 | 0.0 | 3.5 | 1.5 |
| 83.8 | A | 0.1 | 0.0 | 0.1 | 0.0 | 0.1 | 0.0 |
| 84.0 | A | 1.1 | 0.0 | 1.9 | 0.0 | 1.1 | 0.5 |
| 84.7 | A | 0.1 | 14.9 | 4.6 | 5.0 | 0.0 | 0.3 |
| 85.2 | A | 0.0 | 0.0 | 0.0 | 0.0 | 0.1 | 0.0 |
| 85.4 | A | 0.1 | 0.1 | 0.0 | 0.0 | 0.2 | 0.0 |
| 88.7 | A | 0.0 | 14.8 | 3.8 | 10.1 | 1.4 | 0.1 |
| 88.9 | A | 0.1 | 0.3 | 0.1 | 0.2 | 0.3 | 0.3 |
| 89.0 | A | 0.0 | 1.6 | 0.0 | 1.0 | 0.0 | 0.2 |
| 89.6 | A | 10.6 | 0.4 | 2.1 | 2.2 | 20.0 | 15.3 |
| 90.6 | A | 0.0 | 0.0 | 0.1 | 0.0 | 0.1 | 0.0 |
| 90.9 | A | 0.4 | 0.1 | 0.0 | 0.2 | 0.1 | 0.3 |
| 91.5 | A | 0.6 | 0.0 | 0.4 | 0.2 | 0.0 | 0.8 |
| 91.6 | A | 0.0 | 0.0 | 0.4 | 0.0 | 0.1 | 0.3 |
| 91.8 | A | 3.3 | 0.7 | 6.2 | 0.0 | 2.0 | 10.3 |
| 93.4 | A | 2.6 | 1.5 | 19.2 | 0.3 | 0.3 | 0.5 |
| 95.6 | A | 13.7 | 8.8 | 14.9 | 2.1 | 0.8 | 1.2 |
| 96.1 | A | 0.5 | 0.3 | 0.6 | 0.0 | 0.0 | 0.1 |
| 96.2 | A | 0.5 | 0.3 | 0.3 | 0.1 | 0.0 | 0.1 |
| 99.6 | A | 10.2 | 4.0 | 0.0 | 1.0 | 2.2 | 1.8 |
| 99.7 | A | 1.6 | 0.3 | 0.0 | 0.1 | 0.5 | 0.3 |
| 100.0 | A | 0.1 | 0.1 | 0.1 | 0.0 | 0.2 | 0.0 |
| 100.8 | A | 2.6 | 23.8 | 5.9 | 3.7 | 0.7 | 0.0 |
| 102.0 | A | 0.0 | 0.0 | 0.0 | 0.0 | 0.0 | 0.0 |
| 102.1 | A | 0.1 | 0.0 | 0.0 | 0.0 | 0.0 | 0.1 |
| 105.3 | A | 1.4 | 5.6 | 2.1 | 0.6 | 3.8 | 3.7 |
| 106.4 | A | 0.0 | 0.1 | 0.0 | 0.0 | 0.0 | 0.0 |
| 106.7 | A | 0.0 | 0.2 | 0.0 | 0.0 | 0.0 | 0.0 |
| 108.9 | A | 0.0 | 2.9 | 0.4 | 1.0 | 0.0 | 0.4 |
| 109.1 | A | 0.0 | 3.0 | 0.0 | 1.4 | 0.0 | 0.5 |
| 109.3 | A | 0.0 | 0.5 | 0.2 | 0.2 | 0.0 | 0.0 |
| 110.9 | A | 2.3 | 0.2 | 2.2 | 0.3 | 0.5 | 1.6 |
| 111.0 | A | 4.4 | 0.1 | 2.6 | 0.1 | 0.8 | 1.3 |
| 111.3 | A | 0.2 | 0.1 | 0.1 | 0.1 | 0.0 | 0.1 |
| 112.4 | A | 0.1 | 0.0 | 0.0 | 0.0 | 0.0 | 0.0 |
| 112.6 | A | 0.1 | 0.0 | 0.0 | 0.0 | 0.0 | 0.0 |
| 113.0 | A | 2.9 | 11.2 | 8.8 | 7.6 | 0.0 | 0.1 |
| 115.4 | A | 0.2 | 13.7 | 55.0 | 0.4 | 0.0 | 18.8 |
| 117.3 | A | 0.1 | 0.1 | 0.3 | 0.0 | 0.0 | 0.0 |
| 117.5 | A | 0.0 | 0.1 | 0.0 | 0.0 | 0.0 | 0.0 |
| 121.2 | A | 0.1 | 0.0 | 0.3 | 0.0 | 0.0 | 0.0 |
| 121.4 | A | 0.0 | 0.1 | 0.1 | 0.0 | 0.0 | 0.0 |
| 122.2 | A | 0.6 | 6.8 | 9.3 | 0.0 | 0.0 | 1.0 |
| 124.4 | A | 0.4 | 15.7 | 5.7 | 2.3 | 0.2 | 11.6 |
| 125.9 | A | 8.0 | 5.8 | 54.0 | 1.6 | 0.0 | 6.5 |
| 126.5 | A | 0.5 | 0.1 | 0.2 | 0.0 | 0.1 | 0.0 |
| 126.6 | A | 0.0 | 0.0 | 0.2 | 0.0 | 0.0 | 0.1 |
| 127.7 | A | 1.5 | 4.2 | 3.9 | 0.2 | 1.6 | 6.9 |
| 128.2 | A | 0.0 | 0.0 | 0.1 | 0.0 | 0.0 | 0.1 |
| 128.4 | A | 0.0 | 0.0 | 0.1 | 0.0 | 0.0 | 0.2 |
| 129.4 | A | 11.6 | 7.3 | 3.1 | 0.1 | 3.4 | 7.7 |
| 131.4 | A | 0.0 | 0.0 | 0.0 | 0.0 | 0.0 | 0.0 |
| 131.6 | A | 0.0 | 0.0 | 0.0 | 0.0 | 0.0 | 0.0 |
| 133.8 | A | 1.2 | 0.2 | 0.1 | 0.0 | 0.1 | 0.1 |
| 134.0 | A | 0.0 | 0.0 | 0.0 | 0.0 | 0.0 | 0.0 |
| 135.8 | A | 0.4 | 1.8 | 0.5 | 0.1 | 0.0 | 0.5 |
| 135.9 | A | 3.6 | 4.9 | 1.8 | 0.0 | 0.0 | 0.6 |
| 136.2 | A | 2.6 | 5.1 | 2.0 | 0.1 | 0.0 | 0.7 |
| 139.5 | A | 15.2 | 10.4 | 1.2 | 0.4 | 0.0 | 1.7 |
| 139.7 | A | 0.6 | 0.3 | 0.1 | 0.0 | 0.0 | 0.1 |
| 139.9 | A | 13.8 | 10.6 | 0.8 | 0.4 | 0.1 | 1.6 |
| 143.7 | A | 21.7 | 2.0 | 10.4 | 0.4 | 0.5 | 0.2 |
| 143.7 | A | 7.7 | 0.7 | 3.9 | 0.1 | 0.1 | 0.0 |
| 143.9 | A | 1.9 | 0.5 | 0.6 | 0.0 | 0.0 | 0.0 |
| 147.0 | A | 1.8 | 3.2 | 8.6 | 1.0 | 0.0 | 1.0 |
| 148.0 | A | 0.0 | 0.0 | 0.0 | 0.0 | 0.0 | 0.0 |
| 148.3 | A | 0.0 | 0.0 | 0.0 | 0.0 | 0.0 | 0.2 |
| 150.3 | A | 0.1 | 0.0 | 0.3 | 0.0 | 0.0 | 0.0 |
| 150.6 | A | 0.1 | 0.2 | 0.0 | 0.3 | 0.2 | 0.3 |
| 150.9 | A | 0.5 | 0.9 | 0.7 | 1.1 | 0.7 | 0.9 |
| 151.9 | A | 0.5 | 0.2 | 2.5 | 0.0 | 1.0 | 0.9 |
| 153.9 | A | 0.5 | 1.3 | 0.2 | 0.0 | 0.0 | 0.1 |
| 154.2 | A | 1.1 | 1.2 | 0.1 | 0.0 | 0.0 | 0.0 |
| 154.7 | A | 19.0 | 26.6 | 1.3 | 0.4 | 0.2 | 2.9 |
| 157.9 | A | 0.8 | 2.7 | 0.0 | 0.2 | 0.1 | 0.5 |
| 158.9 | A | 0.0 | 0.0 | 0.0 | 0.0 | 0.0 | 0.0 |
| 159.3 | A | 0.0 | 0.1 | 0.0 | 0.0 | 0.0 | 0.0 |
| 161.9 | A | 1.1 | 12.1 | 1.0 | 1.0 | 0.3 | 3.6 |
| 162.1 | A | 0.4 | 0.1 | 0.0 | 0.1 | 0.0 | 0.0 |
| 162.1 | A | 0.1 | 0.2 | 0.0 | 0.0 | 0.0 | 0.0 |
| 164.6 | A | 6.6 | 7.3 | 1.1 | 1.5 | 0.5 | 0.0 |
| 166.1 | A | 0.1 | 0.0 | 0.0 | 0.0 | 0.0 | 0.0 |
| 166.7 | A | 0.1 | 0.0 | 0.0 | 0.0 | 0.0 | 0.0 |
| 171.9 | A | 0.0 | 0.0 | 0.0 | 0.0 | 0.0 | 0.0 |
| 172.2 | A | 0.0 | 0.0 | 0.0 | 0.0 | 0.0 | 0.0 |
| 176.1 | A | 0.0 | 0.0 | 0.0 | 0.0 | 0.0 | 0.0 |
| 176.2 | A | 0.1 | 0.0 | 0.0 | 0.0 | 0.0 | 0.0 |
| 177.7 | A | 20.3 | 4.7 | 1.0 | 0.1 | 0.2 | 3.2 |
| 184.5 | A | 2.9 | 0.1 | 5.1 | 2.0 | 0.4 | 0.1 |
| 184.9 | A | 0.0 | 0.0 | 0.0 | 0.0 | 0.0 | 0.0 |
| 185.1 | A | 0.1 | 0.0 | 0.4 | 0.1 | 0.1 | 0.0 |
| 202.3 | A | 0.0 | 0.0 | 0.0 | 0.0 | 0.0 | 0.0 |
| 202.7 | A | 0.0 | 0.0 | 0.0 | 0.0 | 0.0 | 0.0 |
| 204.1 | A | 2.5 | 0.0 | 0.7 | 0.8 | 0.5 | 0.4 |
| 214.2 | A | 0.0 | 0.0 | 0.0 | 0.0 | 0.0 | 0.0 |
| 214.4 | A | 0.0 | 0.0 | 0.0 | 0.0 | 0.0 | 0.0 |
| 216.1 | A | 0.0 | 0.5 | 1.4 | 0.9 | 0.4 | 0.5 |
| 228.8 | A | 3.5 | 0.2 | 2.9 | 0.5 | 0.0 | 0.5 |
| 234.3 | A | 0.0 | 0.0 | 0.0 | 0.0 | 0.0 | 0.0 |
| 234.6 | A | 0.0 | 0.0 | 0.0 | 0.0 | 0.0 | 0.0 |
| 245.6 | A | 0.7 | 1.4 | 0.1 | 0.1 | 0.4 | 0.1 |
| 247.4 | A | 0.0 | 0.0 | 0.0 | 0.0 | 0.0 | 0.0 |
| 247.7 | A | 0.0 | 0.0 | 0.0 | 0.0 | 0.0 | 0.0 |

The polar modes' values are for transverse waves, and a geometry that makes a longitudinal or an oblique wave would shift them.

The Raman tensors are static ones, which hold for a laser well below the crystal's electronic transitions. The laser's 2.33 eV is 1.23 eV below the smallest calculated gap. A band gap doesn't give the energies of any transitions within the f shell of Ce, which can lie below it. One near the laser's energy could change the lines' strengths.

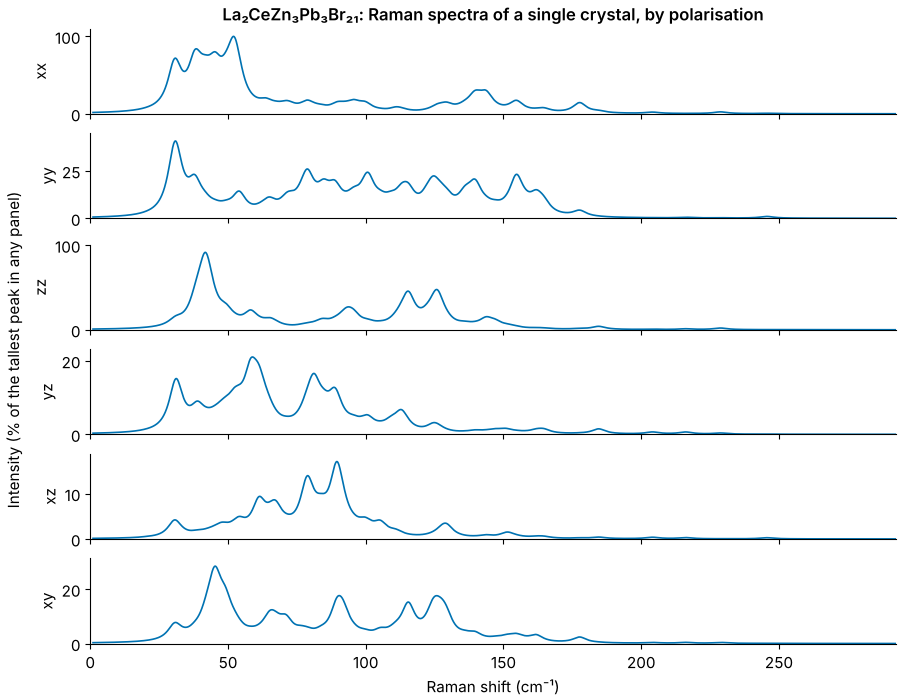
The Raman spectra of a single crystal of polymorph F1 of La2CeZn3Pb3Br21 at 532 nm and 300 K, with resonance left out. Each panel's two letters are the Cartesian axes along which the incoming and the scattered light are polarised, and each has its own scale. Lines are drawn 6 cm⁻¹ wide.
